# The statistical mechanics of Sr4Cu8Si5Se3O24

The nominal charges in Sr4Cu8Si5Se3O24 are Sr +2, Cu +1, Si +4, Se +4 and O -2. This works out the orderings within each of its polymorphs, which polymorph is lowest at each temperature, and whether it would split into other compounds. These energies come from a learned interatomic potential, not from DFT, and are for static structures at zero pressure. Heights are in meV per atom above the lowest state that the search found. A structure is given by its space group, its conventional cell in Å and degrees, and one atom of each site, with its Wyckoff position and fractional coordinates. Wave vectors and meshes refer to the primitive cell that was calculated, which isn't always the one printed. An atom's neighbours are those within 1.2 times the distance of its nearest, with each distance scaled by the two atoms' covalent radii, and any within the sum of those radii.

## Exchanges

The energy in eV to exchange two atoms and relax, from the cheapest to the dearest exchange tried:
In S1, in a cell of 44 atoms: Si with Cu, 4.29 to 8.48; Si with Se, 2.18 to 4.25; Si with Sr, 5.14 to 9.70; Cu with Se, 2.18 to 4.89; Cu with Sr, 0.27 to 2.38; Se with Sr, 2.37 to 4.75.
In S2, in a cell of 44 atoms: Si with Cu, 2.84 to 7.40; Si with Se, 1.14 to 4.24; Si with Sr, 6.19 to 8.99; Cu with Se, 2.11 to 4.50; Cu with Sr, 0.48 to 2.09; Se with Sr, 2.50 to 5.19.
In S3, in a cell of 44 atoms: Si with Cu, 1.60 to 7.88; Si with Se, 2.49 to 4.65; Si with Sr, 2.50 to 8.54; Cu with Se, 1.06 to 4.81; Cu with Sr, 0.63 to 1.69; Se with Sr, 0.96 to 7.40.
In S3505, in a cell of 44 atoms: Si with Cu, 0.45 to 6.06; Si with Se, -0.49 to 3.28; Si with Sr, 2.60 to 6.47; Cu with Se, -0.45 to 3.34; Cu with Sr, -0.76 to 1.43; Se with Sr, 0.99 to 4.63.

## Framework F1

Framework F1 was taken from state S1. In its cell of 44 atoms, Si and Se share sites, which gives 56 arrangements. With the shared sites taken as alike it has space group P1, and 1 symmetry operations map the cell on itself. Symmetry leaves 56 distinct ones, and all were relaxed. In 16 the atoms left the framework as they relaxed.

At 300 K, kT = 0.02585 eV. For F1, the 10 largest terms g exp(−ΔE/kT), with ΔE in eV for the cell of 44 atoms above its lowest ordering, and g the number of arrangements that an ordering stands for:
1 × exp(−0.0000/0.02585) = 1
1 × exp(−1.3200/0.02585) = 6.683e-23
1 × exp(−2.0909/0.02585) = 7.482e-36
1 × exp(−2.1567/0.02585) = 5.874e-37
1 × exp(−2.3466/0.02585) = 3.797e-40
1 × exp(−2.6451/0.02585) = 3.666e-45
1 × exp(−2.7210/0.02585) = 1.946e-46
1 × exp(−2.7955/0.02585) = 1.089e-47
1 × exp(−2.9322/0.02585) = 5.51e-50
1 × exp(−2.9524/0.02585) = 2.527e-50
The other 46 orderings add 0.
Z = 1, so F = −kT ln Z = 0.0000 eV for the cell, or 0.00 meV/atom. The mean ΔE is 0.0000 eV, so S = ln Z + ⟨ΔE⟩/kT = 0.000 + 0.000 = 0.000 k for the cell, against ln 56 = 4.026 k for a random arrangement.

At 900 K, kT = 0.07756 eV. For F1, the 10 largest terms g exp(−ΔE/kT), with ΔE in eV for the cell of 44 atoms above its lowest ordering, and g the number of arrangements that an ordering stands for:
1 × exp(−0.0000/0.07756) = 1
1 × exp(−1.3200/0.07756) = 4.058e-08
1 × exp(−2.0909/0.07756) = 1.956e-12
1 × exp(−2.1567/0.07756) = 8.375e-13
1 × exp(−2.3466/0.07756) = 7.241e-14
1 × exp(−2.6451/0.07756) = 1.542e-15
1 × exp(−2.7210/0.07756) = 5.795e-16
1 × exp(−2.7955/0.07756) = 2.216e-16
1 × exp(−2.9322/0.07756) = 3.805e-17
1 × exp(−2.9524/0.07756) = 2.934e-17
The other 46 orderings add 0.
Z = 1, so F = −kT ln Z = 0.0000 eV for the cell, or 0.00 meV/atom. The mean ΔE is 0.0000 eV, so S = ln Z + ⟨ΔE⟩/kT = 0.000 + 0.000 = 0.000 k for the cell, against ln 56 = 4.026 k for a random arrangement.

For F1 against temperature: the mean energy and the free energy of the arrangements (meV/atom above the lowest state, without vibrations), their entropy and heat capacity (k per atom), the lowest ordering's share, and the Warren–Cowley parameters of nearest shared sites (Si-Se), which are negative where unlike neighbours are commoner than by chance. Where the atoms' sizes differ much, that shell can miss the longer bonds, and since the parameters are normalised by the overall composition they can then pass their usual bounds. An ordering's symmetry copies count as arrangements here. A random arrangement's entropy is 0.091 k per atom.
100 K: E 0.0, F 0.0, S 0.000, C 0.000, lowest 100%, α 1.00
200 K: E 0.0, F 0.0, S 0.000, C 0.000, lowest 100%, α 1.00
300 K: E 0.0, F 0.0, S 0.000, C 0.000, lowest 100%, α 1.00
450 K: E 0.0, F 0.0, S 0.000, C 0.000, lowest 100%, α 1.00
600 K: E 0.0, F 0.0, S 0.000, C 0.000, lowest 100%, α 1.00
750 K: E 0.0, F 0.0, S 0.000, C 0.000, lowest 100%, α 1.00
900 K: E 0.0, F 0.0, S 0.000, C 0.000, lowest 100%, α 1.00
1050 K: E 0.0, F 0.0, S 0.000, C 0.000, lowest 100%, α 1.00
1200 K: E 0.0, F 0.0, S 0.000, C 0.000, lowest 100%, α 1.00
1500 K: E 0.0, F 0.0, S 0.000, C 0.000, lowest 100%, α 1.00
1800 K: E 0.0, F 0.0, S 0.000, C 0.000, lowest 100%, α 1.00

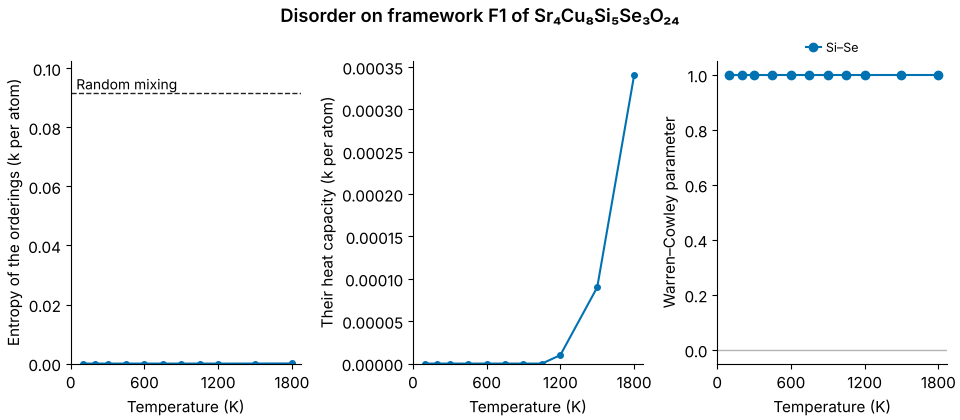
The orderings of framework F1 in equilibrium, without vibrations. Their entropy is 0.000 k per atom at 300 K and 0.000 at 900 K, against 0.091 for random mixing. A negative Warren–Cowley parameter means that unlike neighbours are commoner than by chance.

The lowest ordering of F1:
P1; a 7.612, b 7.665, c 12.336, α 72.3, β 82.7, γ 78.2
Sr 0.897 0.617 0.095
Sr 0.999 0.335 0.414
Sr 0.926 0.808 0.507
Sr 0.103 0.148 0.979
Si 0.891 0.361 0.703
Si 0.663 0.150 0.638
Si 0.597 0.844 0.856
Si 0.956 0.634 0.818
Si 0.557 0.031 0.042
Cu 0.272 0.236 0.672
Cu 0.070 0.978 0.728
Cu 0.617 0.408 0.945
Cu 0.294 0.591 0.903
Cu 0.337 0.126 0.239
Cu 0.618 0.832 0.282
Cu 0.396 0.518 0.519
Cu 0.490 0.455 0.267
Se 0.817 0.183 0.235
Se 0.399 0.918 0.493
Se 0.155 0.744 0.245
O 0.510 0.661 0.887
O 0.500 0.985 0.928
O 0.479 0.268 0.578
O 0.827 0.110 0.552
O 0.601 0.955 0.721
O 0.716 0.261 0.720
O 0.966 0.073 0.332
O 0.739 0.388 0.276
O 0.047 0.758 0.705
O 0.083 0.505 0.917
O 0.954 0.280 0.127
O 0.809 0.764 0.887
O 0.605 0.853 0.432
O 0.308 0.115 0.396
O 0.712 0.159 0.003
O 0.633 0.831 0.130
O 0.282 0.764 0.472
O 0.365 0.130 0.088
O 0.061 0.200 0.764
O 0.844 0.502 0.783
O 0.091 0.828 0.110
O 0.245 0.515 0.251
O 0.945 0.465 0.575
O 0.960 0.693 0.320
Sr has 5 to 7 O at 2.39–2.80 Å; Si has 4 O at 1.58–1.68 Å; Cu has 2 O at 1.80–1.90 Å; Se has 3 O at 1.66–1.76 Å.
Volume 15.22 Å³/atom. Energy 0.0 meV/atom.

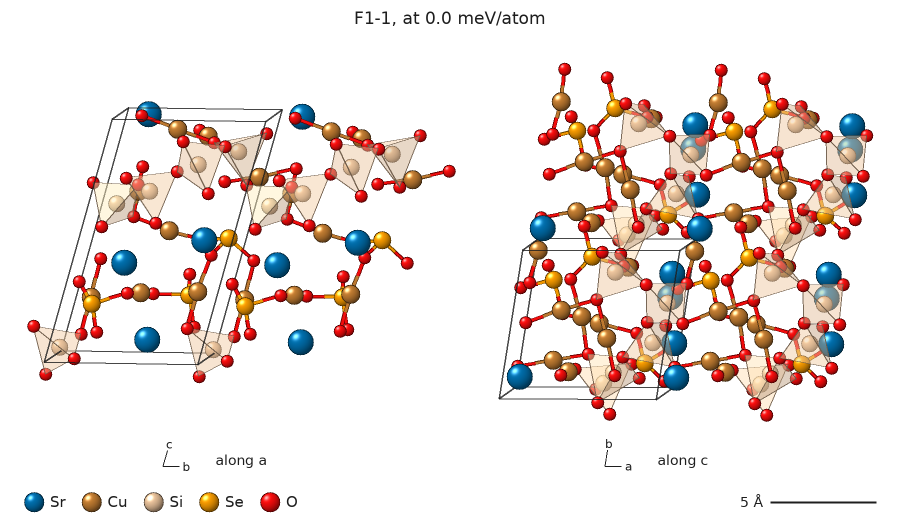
F1-1, at 0.0 meV/atom, seen along a (left) and along c (right), with its conventional cell outlined. Polyhedra are drawn round Si, and the bonds of Sr are left out.

The special quasirandom structure of F1, relaxed:
P1; a 7.361, b 7.872, c 12.225, α 73.3, β 85.3, γ 77.6
Sr 0.874 0.599 0.099
Sr 0.026 0.366 0.422
Sr 0.887 0.836 0.525
Sr 0.080 0.135 0.976
Si 0.894 0.384 0.699
Si 0.677 0.172 0.626
Si 0.974 0.641 0.823
Si 0.856 0.196 0.246
Si 0.563 0.026 0.029
Cu 0.286 0.245 0.664
Cu 0.074 0.992 0.728
Cu 0.638 0.381 0.970
Cu 0.312 0.568 0.966
Cu 0.331 0.124 0.219
Cu 0.630 0.848 0.279
Cu 0.383 0.531 0.513
Cu 0.515 0.451 0.281
Se 0.572 0.804 0.851
Se 0.362 0.926 0.483
Se 0.141 0.740 0.236
O 0.547 0.619 0.979
O 0.485 0.974 0.913
O 0.482 0.286 0.561
O 0.856 0.149 0.543
O 0.641 0.973 0.694
O 0.714 0.292 0.710
O 0.869 0.002 0.322
O 0.768 0.370 0.289
O 0.066 0.765 0.717
O 0.093 0.518 0.932
O 0.961 0.258 0.130
O 0.806 0.772 0.884
O 0.576 0.849 0.436
O 0.269 0.107 0.374
O 0.726 0.139 0.982
O 0.633 0.841 0.125
O 0.245 0.767 0.470
O 0.370 0.142 0.064
O 0.072 0.217 0.755
O 0.856 0.513 0.786
O 0.107 0.802 0.093
O 0.264 0.518 0.261
O 0.941 0.501 0.575
O 0.942 0.669 0.287
Sr has 5 to 7 O at 2.38–2.92 Å (uncounted ones from 2.88); Si has 3 or 4 O at 1.53–1.76 Å; Cu has 2 O at 1.83–1.93 Å; Se has 3 O at 1.68–1.83 Å.
Volume 15.06 Å³/atom. Energy +97.3 meV/atom.

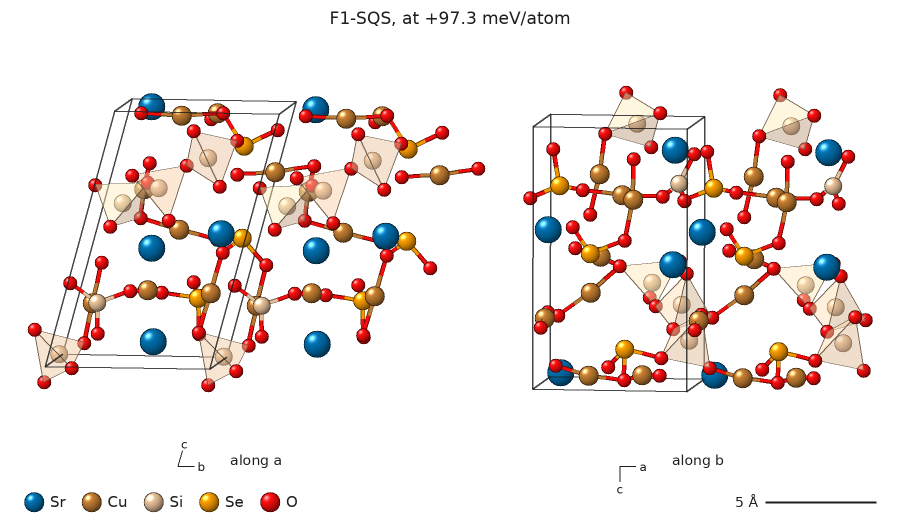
F1-SQS, at +97.3 meV/atom, seen along a (left) and along b (right), with its conventional cell outlined. Polyhedra are drawn round Si where four to nine neighbours enclose it, and the bonds of Sr are left out.

## Framework F2

Framework F2 was taken from state S2. In its cell of 44 atoms, Si and Se share sites, which gives 56 arrangements. With the shared sites taken as alike it has space group P1, and 1 symmetry operations map the cell on itself. Symmetry leaves 56 distinct ones, and all were relaxed. In 23 the atoms left the framework as they relaxed.

At 300 K, kT = 0.02585 eV. For F2, the 10 largest terms g exp(−ΔE/kT), with ΔE in eV for the cell of 44 atoms above its lowest ordering, and g the number of arrangements that an ordering stands for:
1 × exp(−0.0000/0.02585) = 1
1 × exp(−1.6171/0.02585) = 6.825e-28
1 × exp(−1.9097/0.02585) = 8.278e-33
1 × exp(−2.0251/0.02585) = 9.562e-35
1 × exp(−2.4691/0.02585) = 3.312e-42
1 × exp(−2.5835/0.02585) = 3.979e-44
1 × exp(−2.6260/0.02585) = 7.687e-45
1 × exp(−2.8615/0.02585) = 8.477e-49
1 × exp(−3.0092/0.02585) = 2.803e-51
1 × exp(−3.0924/0.02585) = 1.123e-52
The other 46 orderings add 0.
Z = 1, so F = −kT ln Z = 0.0000 eV for the cell, or 0.00 meV/atom. The mean ΔE is 0.0000 eV, so S = ln Z + ⟨ΔE⟩/kT = 0.000 + 0.000 = 0.000 k for the cell, against ln 56 = 4.026 k for a random arrangement.

At 900 K, kT = 0.07756 eV. For F2, the 10 largest terms g exp(−ΔE/kT), with ΔE in eV for the cell of 44 atoms above its lowest ordering, and g the number of arrangements that an ordering stands for:
1 × exp(−0.0000/0.07756) = 1
1 × exp(−1.6171/0.07756) = 8.805e-10
1 × exp(−1.9097/0.07756) = 2.023e-11
1 × exp(−2.0251/0.07756) = 4.573e-12
1 × exp(−2.4691/0.07756) = 1.491e-14
1 × exp(−2.5835/0.07756) = 3.414e-15
1 × exp(−2.6260/0.07756) = 1.974e-15
1 × exp(−2.8615/0.07756) = 9.464e-17
1 × exp(−3.0092/0.07756) = 1.41e-17
1 × exp(−3.0924/0.07756) = 4.825e-18
The other 46 orderings add 0.
Z = 1, so F = −kT ln Z = 0.0000 eV for the cell, or 0.00 meV/atom. The mean ΔE is 0.0000 eV, so S = ln Z + ⟨ΔE⟩/kT = 0.000 + 0.000 = 0.000 k for the cell, against ln 56 = 4.026 k for a random arrangement.

For F2 against temperature: the mean energy and the free energy of the arrangements (meV/atom above the lowest state, without vibrations), their entropy and heat capacity (k per atom), the lowest ordering's share, and the Warren–Cowley parameters of nearest shared sites (Si-Se), which are negative where unlike neighbours are commoner than by chance. Where the atoms' sizes differ much, that shell can miss the longer bonds, and since the parameters are normalised by the overall composition they can then pass their usual bounds. An ordering's symmetry copies count as arrangements here. A random arrangement's entropy is 0.091 k per atom.
100 K: E +1.1, F +1.1, S 0.000, C 0.000, lowest 100%, α 1.00
200 K: E +1.1, F +1.1, S 0.000, C 0.000, lowest 100%, α 1.00
300 K: E +1.1, F +1.1, S 0.000, C 0.000, lowest 100%, α 1.00
450 K: E +1.1, F +1.1, S 0.000, C 0.000, lowest 100%, α 1.00
600 K: E +1.1, F +1.1, S 0.000, C 0.000, lowest 100%, α 1.00
750 K: E +1.1, F +1.1, S 0.000, C 0.000, lowest 100%, α 1.00
900 K: E +1.1, F +1.1, S 0.000, C 0.000, lowest 100%, α 1.00
1050 K: E +1.1, F +1.1, S 0.000, C 0.000, lowest 100%, α 1.00
1200 K: E +1.1, F +1.1, S 0.000, C 0.000, lowest 100%, α 1.00
1500 K: E +1.1, F +1.1, S 0.000, C 0.000, lowest 100%, α 1.00
1800 K: E +1.1, F +1.1, S 0.000, C 0.000, lowest 100%, α 1.00

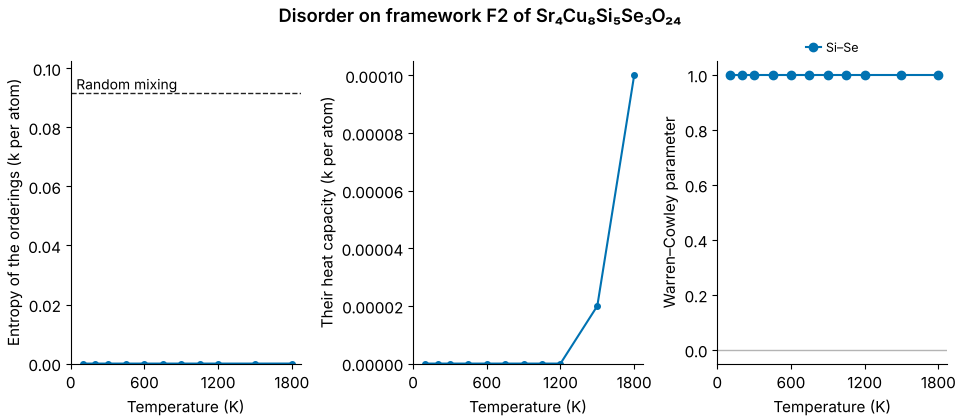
The orderings of framework F2 in equilibrium, without vibrations. Their entropy is 0.000 k per atom at 300 K and 0.000 at 900 K, against 0.091 for random mixing. A negative Warren–Cowley parameter means that unlike neighbours are commoner than by chance.

The lowest ordering of F2:
P1; a 7.142, b 8.252, c 11.807, α 74.3, β 87.9, γ 71.0
Sr 0.065 0.324 0.096
Sr 0.898 0.250 0.459
Sr 0.591 0.681 0.828
Sr 0.035 0.833 0.056
Si 0.132 0.958 0.753
Si 0.381 0.173 0.637
Si 0.446 0.280 0.858
Si 0.070 0.607 0.839
Si 0.480 0.921 0.055
Cu 0.794 0.891 0.626
Cu 0.031 0.483 0.632
Cu 0.839 0.227 0.861
Cu 0.951 0.782 0.364
Cu 0.661 0.694 0.284
Cu 0.299 0.915 0.281
Cu 0.470 0.975 0.480
Cu 0.562 0.550 0.124
Se 0.237 0.427 0.316
Se 0.443 0.610 0.522
Se 0.712 0.147 0.222
O 0.595 0.378 0.882
O 0.500 0.080 0.942
O 0.563 0.111 0.554
O 0.177 0.304 0.566
O 0.451 0.270 0.723
O 0.348 0.990 0.722
O 0.009 0.554 0.349
O 0.179 0.244 0.317
O 0.930 0.642 0.722
O 0.932 0.634 0.946
O 0.229 0.517 0.169
O 0.221 0.398 0.883
O 0.332 0.834 0.444
O 0.622 0.542 0.429
O 0.443 0.764 0.010
O 0.283 0.011 0.120
O 0.566 0.635 0.627
O 0.684 0.846 0.138
O 0.052 0.035 0.863
O 0.207 0.736 0.808
O 0.874 0.111 0.119
O 0.729 0.346 0.232
O 0.988 0.021 0.640
O 0.849 0.024 0.352
Sr has 7 O at 2.38–2.87 Å; Si has 4 O at 1.58–1.68 Å; Cu has 2 or 3 O at 1.80–2.04 Å; Se has 3 O at 1.64–1.75 Å.
Volume 14.37 Å³/atom. Energy +1.1 meV/atom.

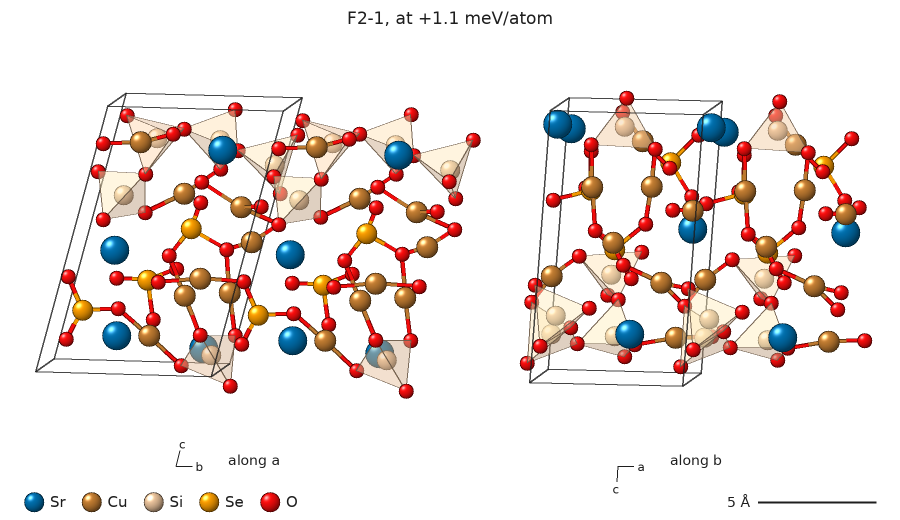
F2-1, at +1.1 meV/atom, seen along a (left) and along b (right), with its conventional cell outlined. Polyhedra are drawn round Si, and the bonds of Sr are left out.

The special quasirandom structure of F2, relaxed:
P1; a 6.721, b 7.179, c 13.413, α 100.3, β 97.0, γ 99.0
Sr 0.833 0.326 0.887
Sr 0.024 0.196 0.524
Sr 0.373 0.746 0.159
Sr 0.028 0.867 0.946
Si 0.502 0.245 0.106
Si 0.879 0.553 0.130
Si 0.855 0.506 0.684
Si 0.497 0.948 0.937
Si 0.283 0.110 0.777
Cu 0.220 0.792 0.410
Cu 0.867 0.391 0.318
Cu 0.133 0.270 0.204
Cu 0.148 0.788 0.611
Cu 0.506 0.751 0.726
Cu 0.863 0.987 0.700
Cu 0.523 0.139 0.611
Cu 0.416 0.526 0.892
Se 0.893 0.961 0.253
Se 0.475 0.164 0.363
Se 0.628 0.666 0.512
O 0.372 0.398 0.151
O 0.381 0.114 0.993
O 0.381 0.201 0.475
O 0.732 0.263 0.407
O 0.562 0.091 0.169
O 0.479 0.926 0.344
O 0.015 0.541 0.606
O 0.799 0.275 0.671
O 0.013 0.507 0.229
O 0.010 0.608 0.045
O 0.902 0.607 0.802
O 0.701 0.375 0.071
O 0.733 0.899 0.559
O 0.641 0.592 0.635
O 0.401 0.754 0.971
O 0.733 0.009 0.941
O 0.378 0.660 0.495
O 0.384 0.925 0.814
O 0.090 0.988 0.185
O 0.760 0.729 0.180
O 0.066 0.102 0.818
O 0.454 0.299 0.820
O 0.998 0.912 0.364
O 0.248 0.057 0.651
Sr has 6 or 7 O at 2.37–2.84 Å; Si has 4 O at 1.57–1.76 Å; Cu has 2 or 3 O at 1.81–2.27 Å; Se has 3 O at 1.66–1.82 Å.
Volume 14.12 Å³/atom. Energy +56.4 meV/atom.

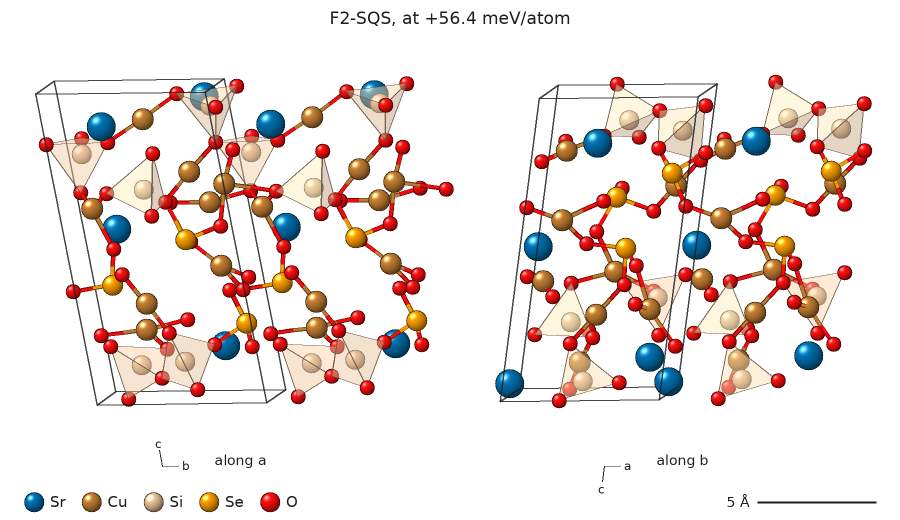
F2-SQS, at +56.4 meV/atom, seen along a (left) and along b (right), with its conventional cell outlined. Polyhedra are drawn round Si, and the bonds of Sr are left out.

## Framework F3

Framework F3 was taken from state S3. In its cell of 44 atoms, Si and Se share sites, which gives 56 arrangements. With the shared sites taken as alike it has space group P1, and 1 symmetry operations map the cell on itself. Symmetry leaves 56 distinct ones, and all were relaxed. In 21 the atoms left the framework as they relaxed.

At 300 K, kT = 0.02585 eV. For F3, the 10 largest terms g exp(−ΔE/kT), with ΔE in eV for the cell of 44 atoms above its lowest ordering, and g the number of arrangements that an ordering stands for:
1 × exp(−0.0000/0.02585) = 1
1 × exp(−1.4599/0.02585) = 2.981e-25
1 × exp(−2.3162/0.02585) = 1.229e-39
1 × exp(−2.7179/0.02585) = 2.192e-46
1 × exp(−2.7831/0.02585) = 1.76e-47
1 × exp(−2.8902/0.02585) = 2.795e-49
1 × exp(−3.0212/0.02585) = 1.764e-51
1 × exp(−3.0347/0.02585) = 1.044e-51
1 × exp(−3.1112/0.02585) = 5.432e-53
1 × exp(−3.2560/0.02585) = 1.999e-55
The other 46 orderings add 0.
Z = 1, so F = −kT ln Z = 0.0000 eV for the cell, or 0.00 meV/atom. The mean ΔE is 0.0000 eV, so S = ln Z + ⟨ΔE⟩/kT = 0.000 + 0.000 = 0.000 k for the cell, against ln 56 = 4.026 k for a random arrangement.

At 900 K, kT = 0.07756 eV. For F3, the 10 largest terms g exp(−ΔE/kT), with ΔE in eV for the cell of 44 atoms above its lowest ordering, and g the number of arrangements that an ordering stands for:
1 × exp(−0.0000/0.07756) = 1
1 × exp(−1.4599/0.07756) = 6.68e-09
1 × exp(−2.3162/0.07756) = 1.071e-13
1 × exp(−2.7179/0.07756) = 6.03e-16
1 × exp(−2.7831/0.07756) = 2.601e-16
1 × exp(−2.8902/0.07756) = 6.538e-17
1 × exp(−3.0212/0.07756) = 1.208e-17
1 × exp(−3.0347/0.07756) = 1.015e-17
1 × exp(−3.1112/0.07756) = 3.787e-18
1 × exp(−3.2560/0.07756) = 5.847e-19
The other 46 orderings add 0.
Z = 1, so F = −kT ln Z = 0.0000 eV for the cell, or 0.00 meV/atom. The mean ΔE is 0.0000 eV, so S = ln Z + ⟨ΔE⟩/kT = 0.000 + 0.000 = 0.000 k for the cell, against ln 56 = 4.026 k for a random arrangement.

For F3 against temperature: the mean energy and the free energy of the arrangements (meV/atom above the lowest state, without vibrations), their entropy and heat capacity (k per atom), the lowest ordering's share, and the Warren–Cowley parameters of nearest shared sites (Si-Se), which are negative where unlike neighbours are commoner than by chance. Where the atoms' sizes differ much, that shell can miss the longer bonds, and since the parameters are normalised by the overall composition they can then pass their usual bounds. An ordering's symmetry copies count as arrangements here. A random arrangement's entropy is 0.091 k per atom.
100 K: E +1.4, F +1.4, S 0.000, C 0.000, lowest 100%, α 1.00
200 K: E +1.4, F +1.4, S 0.000, C 0.000, lowest 100%, α 1.00
300 K: E +1.4, F +1.4, S 0.000, C 0.000, lowest 100%, α 1.00
450 K: E +1.4, F +1.4, S 0.000, C 0.000, lowest 100%, α 1.00
600 K: E +1.4, F +1.4, S 0.000, C 0.000, lowest 100%, α 1.00
750 K: E +1.4, F +1.4, S 0.000, C 0.000, lowest 100%, α 1.00
900 K: E +1.4, F +1.4, S 0.000, C 0.000, lowest 100%, α 1.00
1050 K: E +1.4, F +1.4, S 0.000, C 0.000, lowest 100%, α 1.00
1200 K: E +1.4, F +1.4, S 0.000, C 0.000, lowest 100%, α 1.00
1500 K: E +1.4, F +1.4, S 0.000, C 0.000, lowest 100%, α 1.00
1800 K: E +1.4, F +1.4, S 0.000, C 0.000, lowest 100%, α 1.00

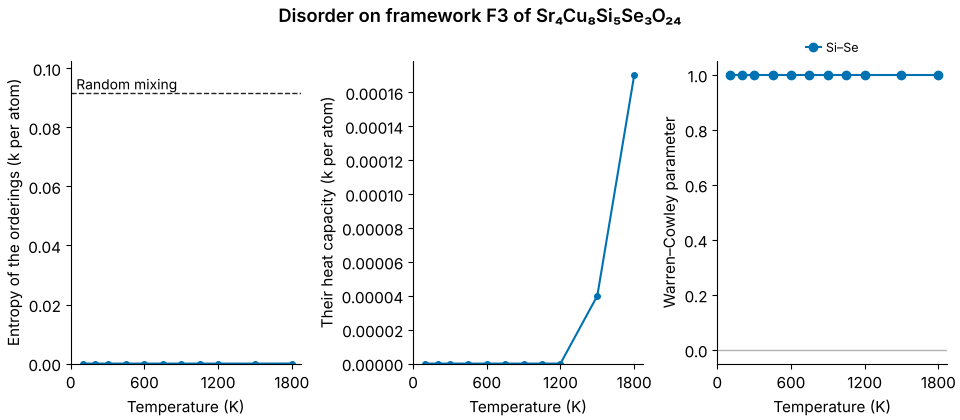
The orderings of framework F3 in equilibrium, without vibrations. Their entropy is 0.000 k per atom at 300 K and 0.000 at 900 K, against 0.091 for random mixing. A negative Warren–Cowley parameter means that unlike neighbours are commoner than by chance.

The lowest ordering of F3:
P1; a 7.626, b 7.902, c 11.897, α 108.9, β 92.7, γ 102.1
Sr 0.870 0.280 0.897
Sr 0.059 0.254 0.590
Sr 0.963 0.701 0.505
Sr 0.987 0.814 0.975
Si 0.910 0.958 0.297
Si 0.685 0.233 0.377
Si 0.580 0.329 0.154
Si 0.940 0.565 0.172
Si 0.519 0.946 0.968
Cu 0.288 0.117 0.323
Cu 0.067 0.310 0.260
Cu 0.574 0.680 0.090
Cu 0.265 0.513 0.095
Cu 0.318 0.667 0.756
Cu 0.625 0.876 0.721
Cu 0.421 0.977 0.477
Cu 0.460 0.461 0.862
Se 0.745 0.464 0.705
Se 0.419 0.601 0.496
Se 0.206 0.091 0.803
O 0.480 0.487 0.150
O 0.475 0.124 0.074
O 0.496 0.177 0.430
O 0.852 0.362 0.473
O 0.629 0.346 0.292
O 0.733 0.042 0.294
O 0.955 0.600 0.724
O 0.786 0.256 0.688
O 0.039 0.547 0.288
O 0.052 0.573 0.061
O 0.714 0.525 0.857
O 0.775 0.381 0.105
O 0.631 0.715 0.566
O 0.317 0.514 0.596
O 0.661 0.859 0.023
O 0.617 0.030 0.873
O 0.315 0.778 0.519
O 0.320 0.811 0.913
O 0.064 0.061 0.231
O 0.852 0.743 0.206
O 0.068 0.075 0.907
O 0.217 0.320 0.818
O 0.982 0.965 0.426
O 0.063 0.997 0.676
Sr has 6 or 7 O at 2.39–2.96 Å (uncounted ones from 2.97); Si has 4 O at 1.58–1.66 Å; Cu has 2 O at 1.82–1.92 Å; Se has 3 O at 1.68–1.75 Å; Cu–Cu contacts of 2.46 Å.
Volume 14.96 Å³/atom. Energy +1.4 meV/atom.

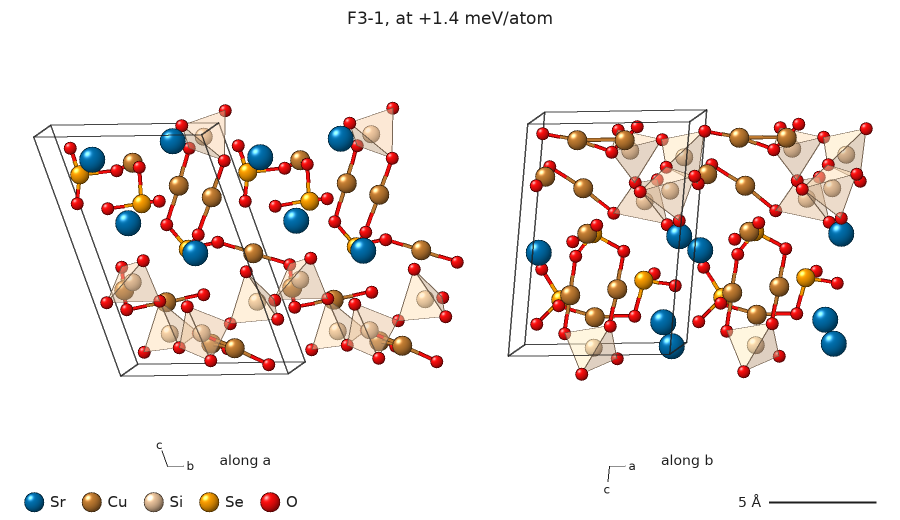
F3-1, at +1.4 meV/atom, seen along a (left) and along b (right), with its conventional cell outlined. Polyhedra are drawn round Si, and the bonds of Sr are left out.

The special quasirandom structure of F3, relaxed:
P1; a 7.636, b 7.971, c 12.393, α 99.3, β 104.9, γ 106.8
Sr 0.014 0.270 0.943
Sr 0.067 0.229 0.604
Sr 0.908 0.684 0.530
Sr 0.913 0.803 0.999
Si 0.646 0.218 0.365
Si 0.593 0.345 0.138
Si 0.532 0.997 0.945
Si 0.413 0.702 0.595
Si 0.152 0.014 0.801
Cu 0.262 0.086 0.229
Cu 0.083 0.284 0.201
Cu 0.503 0.639 0.033
Cu 0.309 0.576 0.167
Cu 0.274 0.688 0.760
Cu 0.686 0.925 0.745
Cu 0.359 0.960 0.451
Cu 0.515 0.357 0.858
Se 0.891 0.011 0.304
Se 0.994 0.615 0.260
Se 0.770 0.415 0.719
O 0.441 0.446 0.100
O 0.544 0.149 0.056
O 0.435 0.141 0.379
O 0.822 0.330 0.478
O 0.630 0.347 0.273
O 0.665 0.031 0.293
O 0.959 0.585 0.718
O 0.864 0.250 0.728
O 0.078 0.463 0.310
O 0.142 0.702 0.186
O 0.773 0.479 0.861
O 0.806 0.471 0.132
O 0.633 0.747 0.602
O 0.307 0.533 0.638
O 0.589 0.830 0.976
O 0.663 0.087 0.873
O 0.270 0.770 0.511
O 0.300 0.911 0.865
O 0.098 0.106 0.097
O 0.821 0.826 0.198
O 0.969 0.963 0.848
O 0.261 0.234 0.846
O 0.933 0.946 0.427
O 0.101 0.958 0.665
Sr has 5 or 6 O at 2.33–2.73 Å; Si has 3 or 4 O at 1.58–1.69 Å; Cu has 2 or 3 O at 1.80–2.19 Å; Se has 3 O at 1.65–1.78 Å; Cu–Cu contacts of 2.38–2.50 Å.
Volume 15.33 Å³/atom. Energy +122.0 meV/atom.

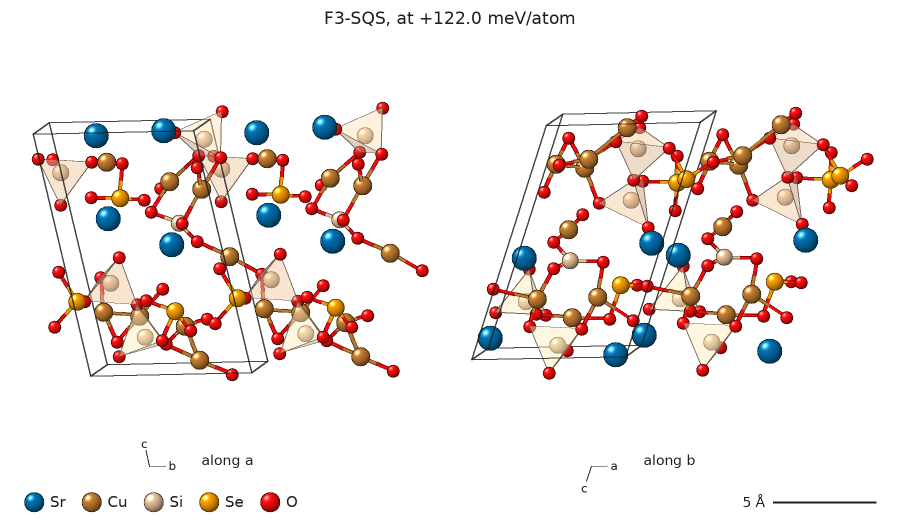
F3-SQS, at +122.0 meV/atom, seen along a (left) and along b (right), with its conventional cell outlined. Polyhedra are drawn round Si where four to nine neighbours enclose it, and the bonds of Sr are left out.

## Framework F4

Framework F4 was taken from state S3505. In its cell of 44 atoms, Si and Se share sites, which gives 56 arrangements. With the shared sites taken as alike it has space group P1, and 1 symmetry operations map the cell on itself. Symmetry leaves 56 distinct ones, and all were relaxed. In 32 the atoms left the framework as they relaxed.

At 300 K, kT = 0.02585 eV. For F4, the 10 largest terms g exp(−ΔE/kT), with ΔE in eV for the cell of 44 atoms above its lowest ordering, and g the number of arrangements that an ordering stands for:
1 × exp(−0.0000/0.02585) = 1
1 × exp(−0.4929/0.02585) = 5.237e-09
1 × exp(−0.9066/0.02585) = 5.881e-16
1 × exp(−1.1816/0.02585) = 1.411e-20
1 × exp(−1.2045/0.02585) = 5.835e-21
1 × exp(−1.2383/0.02585) = 1.576e-21
1 × exp(−1.2548/0.02585) = 8.326e-22
1 × exp(−1.2567/0.02585) = 7.725e-22
1 × exp(−1.2683/0.02585) = 4.937e-22
1 × exp(−1.4947/0.02585) = 7.771e-26
The other 46 orderings add 0.
Z = 1, so F = −kT ln Z = 0.0000 eV for the cell, or 0.00 meV/atom. The mean ΔE is 0.0000 eV, so S = ln Z + ⟨ΔE⟩/kT = 0.000 + 0.000 = 0.000 k for the cell, against ln 56 = 4.026 k for a random arrangement.

At 900 K, kT = 0.07756 eV. For F4, the 10 largest terms g exp(−ΔE/kT), with ΔE in eV for the cell of 44 atoms above its lowest ordering, and g the number of arrangements that an ordering stands for:
1 × exp(−0.0000/0.07756) = 1
1 × exp(−0.4929/0.07756) = 0.001737
1 × exp(−0.9066/0.07756) = 8.378e-06
1 × exp(−1.1816/0.07756) = 2.417e-07
1 × exp(−1.2045/0.07756) = 1.8e-07
1 × exp(−1.2383/0.07756) = 1.164e-07
1 × exp(−1.2548/0.07756) = 9.407e-08
1 × exp(−1.2567/0.07756) = 9.176e-08
1 × exp(−1.2683/0.07756) = 7.904e-08
1 × exp(−1.4947/0.07756) = 4.267e-09
The other 46 orderings add 1.353e-09.
Z = 1.002, so F = −kT ln Z = -0.0001 eV for the cell, or 0.00 meV/atom. The mean ΔE is 0.0009 eV, so S = ln Z + ⟨ΔE⟩/kT = 0.002 + 0.011 = 0.013 k for the cell, against ln 56 = 4.026 k for a random arrangement.

For F4 against temperature: the mean energy and the free energy of the arrangements (meV/atom above the lowest state, without vibrations), their entropy and heat capacity (k per atom), the lowest ordering's share, and the Warren–Cowley parameters of nearest shared sites (Si-Se), which are negative where unlike neighbours are commoner than by chance. Where the atoms' sizes differ much, that shell can miss the longer bonds, and since the parameters are normalised by the overall composition they can then pass their usual bounds. An ordering's symmetry copies count as arrangements here. A random arrangement's entropy is 0.091 k per atom.
100 K: E +69.4, F +69.4, S 0.000, C 0.000, lowest 100%, α 0.69; 100% has left the framework
200 K: E +69.4, F +69.4, S 0.000, C 0.000, lowest 100%, α 0.69; 100% has left the framework
300 K: E +69.4, F +69.4, S 0.000, C 0.000, lowest 100%, α 0.69; 100% has left the framework
450 K: E +69.4, F +69.4, S 0.000, C 0.000, lowest 100%, α 0.69; 100% has left the framework
600 K: E +69.4, F +69.4, S 0.000, C 0.000, lowest 100%, α 0.69; 100% has left the framework
750 K: E +69.4, F +69.4, S 0.000, C 0.001, lowest 100%, α 0.69; 100% has left the framework
900 K: E +69.4, F +69.4, S 0.000, C 0.002, lowest 100%, α 0.69; 100% has left the framework
1050 K: E +69.4, F +69.4, S 0.001, C 0.003, lowest 100%, α 0.69; 100% has left the framework
1200 K: E +69.5, F +69.4, S 0.001, C 0.005, lowest 99%, α 0.69; 99% has left the framework
1500 K: E +69.7, F +69.3, S 0.003, C 0.009, lowest 98%, α 0.69; 98% has left the framework
1800 K: E +70.0, F +69.2, S 0.005, C 0.014, lowest 96%, α 0.68; 96% has left the framework

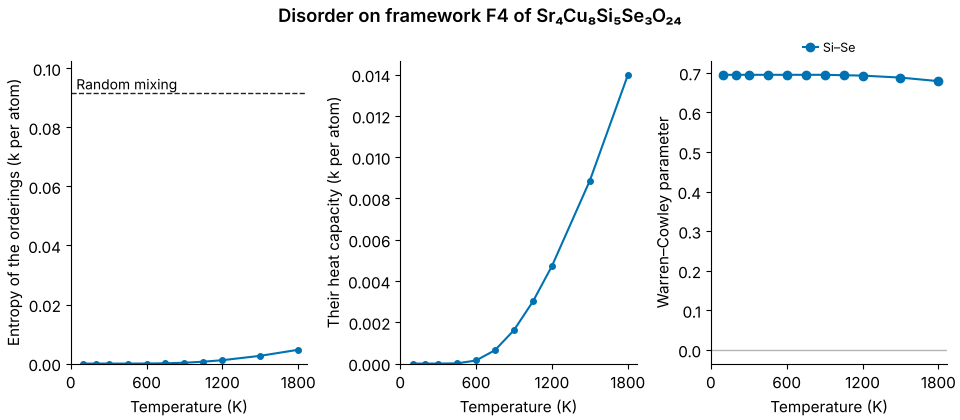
The orderings of framework F4 in equilibrium, without vibrations. Their entropy is 0.000 k per atom at 300 K and 0.000 at 900 K, against 0.091 for random mixing. A negative Warren–Cowley parameter means that unlike neighbours are commoner than by chance; up to 100% of the weight is on orderings that left the framework.

The lowest ordering of F4:
P1; a 5.137, b 11.386, c 11.807, α 108.0, β 99.0, γ 93.6
Sr 0.748 0.186 0.499
Sr 0.039 0.418 0.007
Sr 0.968 0.736 0.900
Sr 0.222 0.942 0.510
Si 0.539 0.528 0.626
Si 0.438 0.528 0.869
Si 0.635 0.467 0.235
Si 0.177 0.425 0.374
Si 0.145 0.144 0.308
Cu 0.941 0.402 0.729
Cu 0.398 0.254 0.747
Cu 0.641 0.205 0.077
Cu 0.151 0.059 0.027
Cu 0.700 0.770 0.572
Cu 0.630 0.699 0.120
Cu 0.623 0.743 0.350
Cu 0.111 0.673 0.612
Se 0.654 0.961 0.145
Se 0.835 0.083 0.739
Se 0.409 0.921 0.823
O 0.839 0.063 0.283
O 0.901 0.202 0.868
O 0.723 0.041 0.053
O 0.298 0.103 0.414
O 0.557 0.120 0.661
O 0.042 0.116 0.651
O 0.628 0.373 0.101
O 0.672 0.401 0.600
O 0.416 0.415 0.299
O 0.071 0.288 0.373
O 0.258 0.393 0.834
O 0.753 0.531 0.905
O 0.933 0.485 0.317
O 0.378 0.558 0.738
O 0.292 0.518 0.511
O 0.751 0.650 0.653
O 0.555 0.597 0.222
O 0.309 0.618 0.974
O 0.850 0.847 0.112
O 0.306 0.843 0.672
O 0.488 0.808 0.879
O 0.271 0.134 0.193
O 0.693 0.880 0.483
O 0.108 0.943 0.869
Sr has 5 to 7 O at 2.38–2.81 Å; Si has 4 O at 1.57–1.70 Å; Cu has 2 or 3 O at 1.80–2.15 Å (uncounted ones from 2.24); Se has 3 O at 1.66–1.76 Å; Cu–Cu contacts of 2.50 Å.
Volume 14.64 Å³/atom. Energy +69.4 meV/atom.

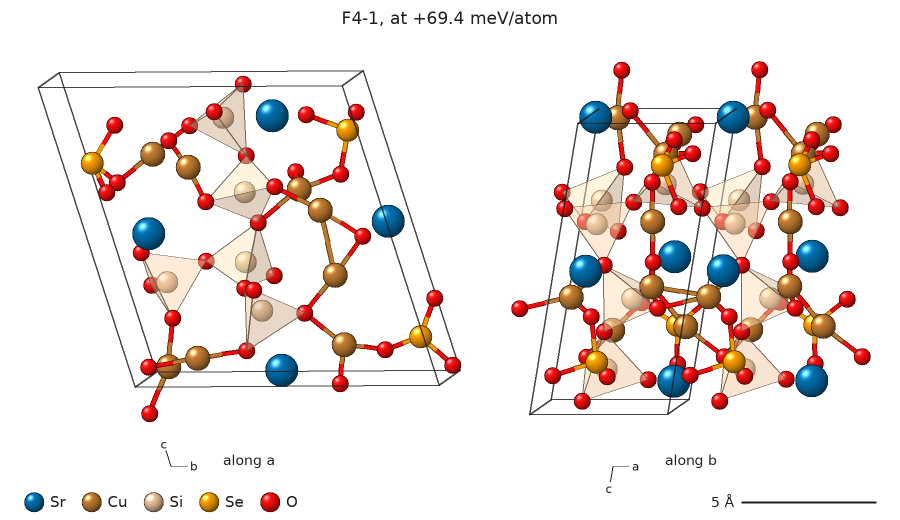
F4-1, at +69.4 meV/atom, seen along a (left) and along b (right), with its conventional cell outlined. Polyhedra are drawn round Si, and the bonds of Sr are left out.

The special quasirandom structure of F4, relaxed:
P1; a 5.953, b 10.500, c 11.130, α 76.5, β 83.8, γ 89.1
Sr 0.212 0.814 0.457
Sr 0.019 0.545 0.996
Sr 0.089 0.202 0.969
Sr 0.717 0.040 0.535
Si 0.508 0.035 0.070
Si 0.609 0.411 0.907
Si 0.422 0.542 0.208
Si 0.770 0.935 0.285
Si 0.657 0.185 0.785
Cu 0.929 0.577 0.707
Cu 0.554 0.706 0.753
Cu 0.557 0.756 0.036
Cu 0.150 0.800 0.149
Cu 0.117 0.249 0.653
Cu 0.407 0.257 0.194
Cu 0.215 0.308 0.395
Cu 0.869 0.405 0.500
Se 0.352 0.445 0.630
Se 0.777 0.613 0.319
Se 0.174 0.890 0.744
O 0.968 0.980 0.350
O 0.126 0.747 0.846
O 0.395 0.901 0.056
O 0.541 0.925 0.372
O 0.420 0.853 0.658
O 0.996 0.888 0.636
O 0.636 0.585 0.104
O 0.188 0.579 0.592
O 0.485 0.625 0.321
O 0.862 0.778 0.267
O 0.700 0.564 0.838
O 0.350 0.404 0.965
O 0.178 0.593 0.176
O 0.648 0.342 0.784
O 0.796 0.586 0.472
O 0.197 0.357 0.756
O 0.443 0.389 0.278
O 0.796 0.350 0.998
O 0.327 0.116 0.136
O 0.512 0.159 0.680
O 0.555 0.116 0.927
O 0.746 0.009 0.138
O 0.981 0.237 0.509
O 0.920 0.140 0.778
Sr has 4 to 6 O at 2.29–2.71 Å (uncounted ones from 2.78); Si has 4 O at 1.57–1.78 Å; Cu has 2 or 3 O at 1.82–2.13 Å; Se has 2 or 3 O at 1.66–1.75 Å.
Volume 15.29 Å³/atom. Energy +125.7 meV/atom.

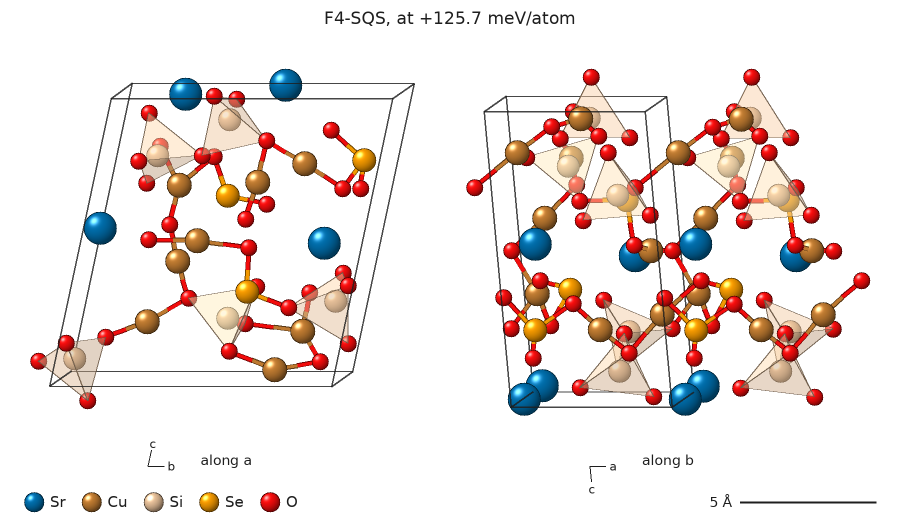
F4-SQS, at +125.7 meV/atom, seen along a (left) and along b (right), with its conventional cell outlined. Polyhedra are drawn round Si, and the bonds of Sr are left out.

## Competing phases

231 phases of these elements were relaxed in the same potential. They are known or predicted structures, some with an element swapped. The lowest mixture of them with the composition Sr4Cu8Si5Se3O24, by shares of the atoms, with formation energies in eV per atom:
0.0126 of Cu3Se2 (P-421m), -0.2229
0.0076 of SiO2 (P3221), -3.1485
0.3157 of SrSeO3 (P21/m), -2.1411
0.4444 of SrCuSi4O10 (P4/ncc), -2.9256
0.2197 of Cu2O (Pn-3m), -0.5349
The mixture's formation energy is -2.1203 and that of the lowest state of Sr4Cu8Si5Se3O24 is -2.0326 eV per atom, so the crystal lies 87.7 meV/atom above the mixture at 0 K, without zero-point energy. At 0 K in this potential, Sr4Cu8Si5Se3O24 is unstable against decomposition into Cu3Se2, SiO2, SrSeO3, SrCuSi4O10 and Cu2O. A competing phase that the list lacks would raise that height.

Other phases, with the space group that each started in, its formation energy in eV per atom and its height in meV per atom above that mixture's plane:
SrSeO3 (Pnma) -2.141, 0
SiO2 (C2/c) -3.147, +2
SrSeO3 (P21/c) -2.132, +9
SiO2 (I-42d) -3.139, +10
Cu4O3 (I41/amd) -0.646, +11
SrSiO3 (C2/c) -3.383, +12
CuO (C2/c) -0.734, +14
CuO (Cccm) -0.734, +15
CuO (P42/mmc) -0.733, +15
CuSiO3 (Pmma) -2.170, +18
Cu7Se4 (Pnma) -0.191, +21
Sr2CuSe3O9 (P-1) -1.718, +21
Cu9Se5 (P1) -0.189, +22
Cu9Se5 (C2) -0.189, +22
SrSiO3 (P-1) -3.366, +30
Cu2Se (P43212) -0.172, +31
Sr2CuSi2O7 (P-421m) -2.923, +31
CuSiO3 (R-3) -2.156, +33
SrCuSe2O6 (C2/c) -1.504, +34
SrSiO3 (P21/c) -3.356, +39
Cu2SeO4 (P21/c) -0.833, +48
Cu3Se2 (P4mm) -0.174, +48
Cu2SeO4 (P213) -0.826, +55
Sr2Se3O8 (P-1) -1.834, +58
CuSe (Cmcm) -0.193, +59
Cu13Se8 (F-43m) -0.156, +61
CuSe (P63/mmc) -0.189, +63
SrSeO4 (P21/c) -1.951, +65
Cu4Se3O10 (P-1) -0.842, +70
Cu25Se26 (Pm) -0.183, +71
SrSeO4 (I41/a) -1.944, +72
CuSeO3 (Pbca) -0.856, +78
Cu27Se20 (R3m) -0.151, +79
CuSeO3 (P-1) -0.854, +80
SrSe2O5 (P-1) -1.654, +81
CuSeO3 (P21/c) -0.853, +81
CuSeO3 (Pnma) -0.844, +90
SrSeO4 (Cmce) -1.925, +91
Sr2SiO4 (P21/c) -3.396, +105
Cu8O7 (Cm) -0.600, +106
Cu (Fm-3m) 0.000, +108
Cu9Se8 (Cm) -0.134, +110
Cu9Se8 (P1) -0.134, +110
Cu (P63/mmc) 0.003, +111
Sr2SiO4 (Pnma) -3.389, +112
SrSi2O5 (Cmce) -3.188, +115
Cu (P63/mmc) 0.008, +116
Cu8O7 (C2) -0.590, +116
Cu9Se10 (P3m1) -0.142, +117
CuSe (F-43m) -0.117, +135
CuSe2O5 (C2/c) -0.838, +142
CuSe2 (Pa-3) -0.154, +146
CuSe2 (Pnnm) -0.149, +150
SrCu3O4 (Cmmm) -1.319, +184
Cu2SeO5 (C2/m) -0.753, +191
CuSe2 (C2/m) -0.104, +195
SiSe2O6 (P21/c) -1.553, +202
SrCu2O3 (Cmmm) -1.529, +225
SrCu2O3 (Pmmn) -1.529, +225
CuSeO4 (Pnma) -0.775, +235
Sr3SiO5 (P4/ncc) -3.313, +247
SrCu2O2 (I41/amd) -1.576, +252
Sr3SiO5 (I4/mcm) -3.308, +252
CuSeO4 (Cmcm) -0.757, +253
CuSeO4 (C2/c) -0.757, +254
Sr2Cu3O5 (Cmmm) -1.690, +265
Sr2Cu3Se2O2 (I4/mmm) -1.531, +267
Cu3O4 (P21/c) -0.567, +273
Sr3SiO5 (P63mc) -3.271, +288
Sr2Cu3O5 (Immm) -1.665, +290
CuSeO4 (P21/c) -0.716, +294
Sr3Cu4O8 (P-1) -1.703, +295
SeO2 (P42/mbc) -0.757, +301
SeO2 (Pbam) -0.757, +301
SrCu2O4 (I41/a) -1.396, +306
SeO2 (Pmc21) -0.752, +306
SeO2 (Pmc21) -0.750, +308
SrCuO2 (Cmcm) -1.948, +309
Sr3SeO6 (Cc) -2.402, +314
SrCu3Se3 (R-3) -0.775, +318
SrCuO2 (C2/m) -1.932, +325
SrCuO2 (P4/mmm) -1.932, +325
Sr3SeO6 (P21/c) -2.374, +342
SrCu2Se2 (Pnma) -1.076, +354
Sr19Cu19O41 (Cmmm) -1.854, +370
Cu8SiSe6 (Pmn21) -0.282, +378
Sr8Cu8O17 (C2/m) -1.851, +380
Cu3O4 (Ibam) -0.445, +395
Se (P3221) 0.000, +396
Se (P3121) 0.000, +396
Se (P21/c) 0.020, +415
Se (P21/c) 0.020, +416
Sr2CuO3 (Immm) -2.340, +420
Cu2O3 (Fdd2) -0.433, +444
Sr16Cu8O23 (P-1) -2.337, +452
Sr2Cu2O5 (Pbam) -1.704, +457
Sr4Cu2O7 (P21/c) -2.191, +463
Sr2CuSeO2 (P4/mmm) -2.102, +493
Cu2O3 (Ia-3) -0.381, +496
Se2O5 (P21/c) -0.585, +521
SrCu13 (Fm-3c) -0.008, +531
Cu13Si (P-1) -0.020, +557
SrCu12 (I4/mmm) 0.011, +583
Sr2CuO4 (I4/mmm) -1.964, +600
SrCu11 (I41/amd) 0.002, +613
SrSe3 (P-421m) -1.172, +660
SrSe3 (Pc) -1.159, +674
SrSe3 (Aea2) -1.150, +682
Cu3SiSe4 (I-42m) -0.377, +695
SrSe2 (I4/mcm) -1.605, +706
SrO (Fm-3m) -3.050, +715
Sr2Cu17 (R-3m) -0.011, +731
SrSe2 (C2/c) -1.568, +743
SrO (Cmcm) -3.009, +756
Cu5Si2Se7 (C2) -0.398, +791
SrO2 (C2/c) -2.175, +798
Cu5Si2Se7 (Cc) -0.390, +798
SrO2 (I4/mmm) -2.169, +804
SrO2 (C2/c) -2.169, +805
Cu8Si (I4/mmm) -0.022, +814
SrO2 (Pnma) -2.159, +815
Sr2SeO (P4/nmm) -2.638, +880
SrSe (Fm-3m) -2.389, +880
Cu7Si (Fm-3m) -0.031, +897
Cu2SiSe3 (Cc) -0.413, +932
Cu2SiSe3 (Cmc21) -0.411, +934
Cu2SiSe3 (Imm2) -0.402, +943
Cu13Si2 (P-1) -0.021, +961
Cu6Si (R-3m) -0.010, +1035
SrCu5 (P6/mmm) -0.037, +1076
Cu5Si (P-62m) -0.040, +1161
Sr2SiSe4 (P21) -1.626, +1307
Sr2SiSe4 (P21/m) -1.623, +1310
Sr2SiSe4 (Ama2) -1.620, +1313
Sr2SiSe4 (Pnma) -1.595, +1339
Cu4Si (P213) -0.071, +1349
Cu4Si (I4/m) -0.040, +1380
O2 (C2/m) 0.000, +1389
O2 (C2/m) 0.000, +1390
O2 (P41212) 0.003, +1393
Sr3Cu11 (Immm) 0.007, +1408
Cu15Si4 (I-43d) -0.063, +1426
Cu7Si2 (P-3m1) -0.016, +1549
Cu10Si3 (P63) -0.033, +1588
SrCu3 (R-3m) -0.026, +1590
SrCu9Si2 (I41/amd) -0.108, +1595
Cu10Si3 (P63/m) 0.017, +1639
Sr4Se3 (R-3m) -1.994, +1685
Cu3Si (Pmmn) -0.049, +1698
Sr2Si2Se5 (P21/c) -1.366, +1700
Cu3Si (Cmcm) -0.047, +1701
Cu3Si (P63/mmc) -0.039, +1708
SiSe2 (P21/c) -0.527, +1959
SiSe2 (Ibam) -0.516, +1970
SiSe2 (Ibam) -0.516, +1971
SiSe2 (I4/mcm) -0.502, +1985
SrCu4Si (Cmmm) -0.142, +2064
SrCu6Si2 (P4/mmm) -0.149, +2086
SrCu2 (P6/mmm) -0.027, +2092
SrCu2 (Imma) -0.006, +2113
SrCu9Si4 (I4/mcm) -0.193, +2220
SrCu3Si (Imma) -0.152, +2474
Sr2Cu3 (Cmcm) -0.028, +2493
SrCu4Si2 (Cmmm) -0.199, +2645
Sr3Cu4 (Cmcm) 0.000, +2693
SrCu2Si (P63/mmc) -0.260, +2996
SrCu3Si2 (C2/m) -0.234, +3066
SrCu (Pnma) -0.040, +3085
SrCu (P21/m) -0.039, +3086
SrCu (Pnma) -0.039, +3086
Sr3Cu4Si2 (C2/m) -0.220, +3356
SrCu2Si2 (I4/mmm) -0.333, +3606
Sr3Cu2 (R-3) -0.013, +3715
Sr4Cu3Si (Pmm2) -0.140, +3805
Sr3SiO (Pnma) -1.487, +3809
Sr3SiO (Imma) -1.486, +3811
Sr3Cu4Si4 (Immm) -0.326, +3813
Sr3SiO (Pm-3m) -1.471, +3825
SrCuSi (P63/mmc) -0.321, +3984
SrCuSi (P-6m2) -0.312, +3993
Sr2Cu (Pnma) -0.032, +4098
Sr7Cu3 (P63mc) 0.010, +4342
Sr5Cu2 (C2/c) 0.008, +4425
Sr2CuSi (R3m) -0.294, +4471
Sr3Cu2Si3 (Cmcm) -0.349, +4481
SrCuSi2 (Cmcm) -0.337, +4559
Sr3Cu2Si4 (C2/m) -0.430, +4604
Sr3Cu (Pnma) 0.008, +4641
Sr2CuSi3 (Fmmm) -0.499, +4900
Sr4Cu (Pm-3m) 0.024, +4959
Sr10Si10O (Immm) -0.735, +5431
Sr13Si14O (C2/m) -0.662, +5572
SrSi (Cmcm) -0.514, +5890
Sr5Si3 (I4/mcm) -0.448, +5891
Sr5Si3 (P4/ncc) -0.448, +5891
Sr2Si (Pnma) -0.426, +5891
SrSi (Pnma) -0.504, +5901
Sr2Si (Fm-3m) -0.412, +5905
Sr5Si4 (C2/m) -0.451, +5924
Sr5Si4 (Pnma) -0.433, +5942
SrSi (Immm) -0.456, +5948
Sr9Si5 (P63/m) -0.377, +5952
Sr5Si6 (Cmmm) -0.469, +5959
Sr5Si3 (I4/mcm) -0.345, +5993
Sr3Si4 (Immm) -0.444, +5997
Sr3Si4 (P63/m) -0.440, +6001
Sr3Si4 (P42/mnm) -0.431, +6010
Sr8Si11 (Imm2) -0.426, +6020
Sr2Si3 (Cmcm) -0.409, +6048
Sr3Si5 (P-62m) -0.399, +6071
Sr3Si5 (Cmcm) -0.386, +6084
SrSi2 (P4132) -0.395, +6097
SrSi2 (P4332) -0.395, +6097
SrSi2 (P-3m1) -0.394, +6098
SrSi2 (I41/amd) -0.376, +6116
Sr (Fm-3m) 0.000, +6142
Sr (P63/mmc) 0.002, +6144
Sr (P63/mmc) 0.004, +6146
Sr (Im-3m) 0.014, +6156
Si (Fd-3m) 0.000, +6667
Si (P63/mmc) 0.014, +6681
Si (P63/mmc) 0.103, +6770

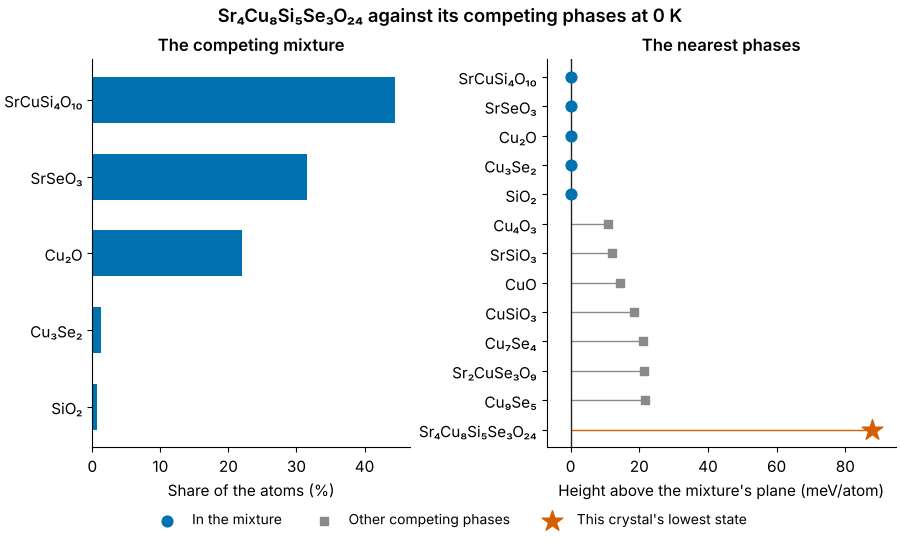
At 0 K the lowest state of Sr4Cu8Si5Se3O24 lies 87.7 meV/atom above the lowest mixture of the competing phases that were tried, which by shares of the atoms is 44% SrCuSi4O10, 32% SrSeO3, 22% Cu2O, 1.3% Cu3Se2 and 0.8% SiO2. On the right, the lowest form of each nearby phase is set against a plane through the mixture's energies.

## The polymorphs against temperature

A polymorph is one ordered structure, or one framework with all its orderings, and states of nearly the same structure count as one. Its free energy is its static energy, with the free energy of its own orderings if it has any, plus harmonic vibrations, which for a framework are interpolated between those of up to three orderings. The symmetry copies of a framework's lowest ordering don't count as entropy in it, though some may remain where its symmetry wasn't found. Polymorphs don't mix: at each temperature the crystal takes the one of lowest free energy. The harmonic estimate flatters floppy frameworks, above all when hot, and knows nothing of melting. Orderings are worked out for only a few frameworks at most, so any other polymorph has no entropy of mixing, and its free energy is an upper bound.

The polymorphs in order of free energy at 300 K, with the space group (at a tolerance of its own, so it can differ from the other tables') and the volume in Å³/atom of the lowest state, and the energy in meV per atom above the products: static, and then the free energy at 100, 300, 600 and 900 K:
F1, P1, 15.22: +87.7; +86.8, +85.8, +84.8, +83.7 (orderings of one framework)
F2, P1, 14.37: +88.8; +87.2, +86.2, +84.8, +83.3 (orderings of one framework)
S6, P1, 14.29: +89.7; +88.0, +87.0, +85.3, +83.1
F3, P1, 14.96: +89.1; +87.9, +87.1, +86.1, +85.0 (orderings of one framework)
S7, P1, 15.10: +89.8; +88.5, +87.5, +86.1, +84.7
S8, P1, 14.10: +90.6; +88.7, +87.7, +86.3, +84.7
S12, P1, 13.77: +91.2; +88.9, +88.0, +86.4, +84.7
S11, P1, 13.99: +90.9; +88.9, +88.2, +86.9, +85.6
S16, P1, 13.97: +91.8; +89.7, +88.7, +87.0, +85.2
S13, P1, 14.29: +91.4; +89.7, +89.0, +87.8, +86.5
S22, P1, 14.82: +92.2; +90.4, +89.0, +87.0, +84.8
S27, P1, 13.71: +92.6; +90.1, +89.3, +87.9, +86.2
S21, P1, 13.87: +92.1; +90.0, +89.4, +88.4, +87.2
S25, P1, 14.98: +92.5; +90.7, +89.5, +87.7, +85.8
S41, P1, 15.03: +93.8; +91.7, +89.9, +87.2, +84.4
S84, P1, 14.90: +96.9; +94.3, +92.2, +88.8, +85.3

Would Sr4Cu8Si5Se3O24 split into other compounds? At each temperature in K, its lowest polymorph, that polymorph's free energy in meV per atom above the products', so that it splits where this is positive, and the reaction:
0 (static): S1, +87.7; 9 Sr4Cu8Si5Se3O24 → Cu3Se2 + SiO2 + 25 SrSeO3 + 11 SrCuSi4O10 + 29 Cu2O
100: F1, +86.8; 9 Sr4Cu8Si5Se3O24 → Cu3Se2 + SiO2 + 25 SrSeO3 + 11 SrCuSi4O10 + 29 Cu2O
200: F1, +86.3; 9 Sr4Cu8Si5Se3O24 → Cu3Se2 + SiO2 + 25 SrSeO3 + 11 SrCuSi4O10 + 29 Cu2O
300: F1, +85.8; 9 Sr4Cu8Si5Se3O24 → Cu3Se2 + SiO2 + 25 SrSeO3 + 11 SrCuSi4O10 + 29 Cu2O
450: F1, +85.3; 24 Sr4Cu8Si5Se3O24 → 4 SiO2 + 67 SrSeO3 + 29 SrCuSi4O10 + 77 Cu2O + Cu9Se5
600: F1, +84.8; 24 Sr4Cu8Si5Se3O24 → 4 SiO2 + 67 SrSeO3 + 29 SrCuSi4O10 + 77 Cu2O + Cu9Se5
750: F2, +84.1; 24 Sr4Cu8Si5Se3O24 → 4 SiO2 + 67 SrSeO3 + 29 SrCuSi4O10 + 77 Cu2O + Cu9Se5
900: S6, +83.1; 24 Sr4Cu8Si5Se3O24 → 4 SiO2 + 67 SrSeO3 + 29 SrCuSi4O10 + 77 Cu2O + Cu9Se5

In this potential, at 100, 200 and 300 K Sr4Cu8Si5Se3O24 is unstable, and would split into Cu2O, Cu3Se2, SiO2, SrCuSi4O10 and SrSeO3; at 450, 600, 750 and 900 K it is unstable, and would split into Cu2O, Cu9Se5, SiO2, SrCuSi4O10 and SrSeO3. The products are the lowest mixture of the competing phases at each temperature, as ordered harmonic solids or ideal gases at 1 bar. There are no liquids, so a temperature at which a gas appears is rough. They form no solid solutions, which flatters a hot crystal. Nothing here says how fast it would split.

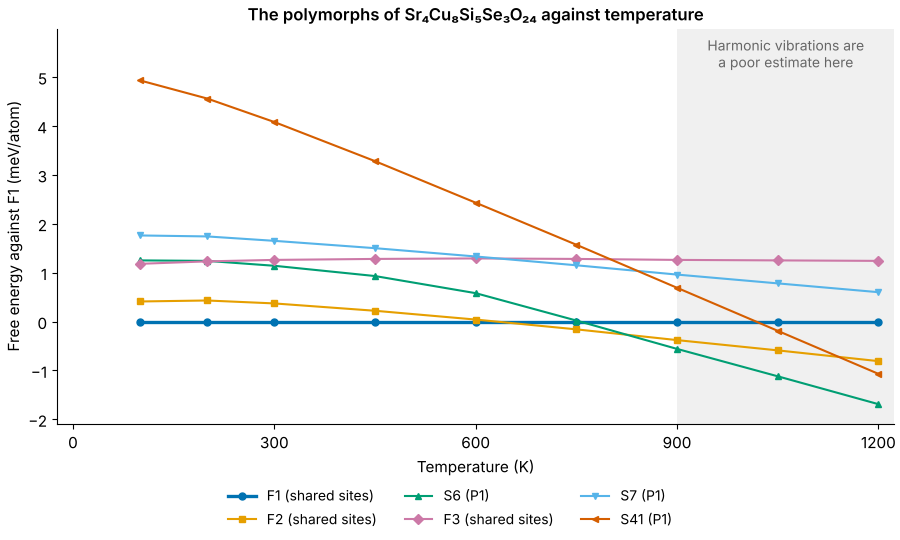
The free energies of the 6 polymorphs that come nearest to the lowest at some temperature up to 900 K, each with harmonic vibrations and any orderings of its own. The lowest is F1 from 100 to 600 K, F2 at 750 K and S6 at 900 K. The next is F2 at 300 K, 0.4 meV/atom higher, and F2 at 900 K, 0.2 meV/atom higher.

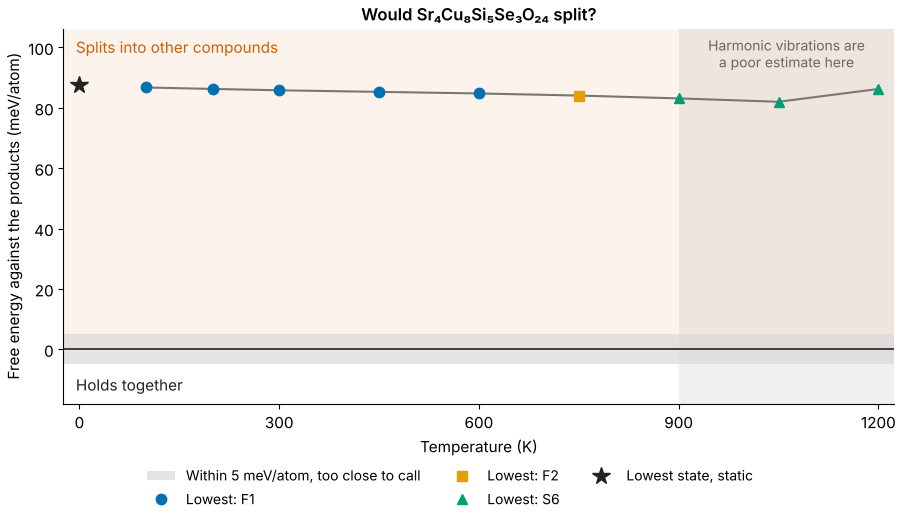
The free energy of the lowest polymorph against the lowest products at each temperature, in the learned potential with harmonic vibrations on both sides. It lies at +85.8 meV/atom at 300 K and +83.1 at 900 K. The products are Cu2O, Cu3Se2, SiO2, SrCuSi4O10 and SrSeO3 at 300 K, and Cu2O, Cu9Se5, SiO2, SrCuSi4O10 and SrSeO3 at 900 K. By 1200 K they are Cu2O, Cu9Se5, SrCuSi4O10, SrSiO3 and SeO2 gas. They form no solid solutions, and nothing is allowed to melt.
